# The melt: density, structure, diffusion and viscosity: Cd5Bi6PbO18F6, polymorph F1

The nominal charges in Cd5Bi6PbO18F6 are Cd +2, Bi +5, Pb +2, O -2 and F -1.

Classical molecular dynamics of the melt in a learned interatomic potential, with diffusion from mean squared displacements and viscosity from the Green–Kubo relation. A melt has no memory of a polymorph, so this holds for the composition. The box holds 216 atoms for 82 ps, so the melt cannot part into two liquids or lose a gas as a real one might, and diffusion in so small a box is somewhat too slow. The nuclei are classical, and the potential has no explicit electrons.

A box of 216 atoms was melted at 1960 K and drawn out into a cube. Copies were run at 1.05, 1.2 and 1.35 times 1320 K, from which a slab of polymorph F1 showed signs of melting beside its melt in the runs on the crystal. The melting point may lie well below that. Each settled for 12 ps and was measured for 20 ps at zero pressure, and then ran for 50 ps at its mean volume with a weak thermostat. The time step was 2 fs.

A run is left out if it swelled to over 2.5 times the volume of the crystal at rest, as when something boils off, or if its volume drifted steadily by over 6% from the first three tenths of the measured stretch to the last three. So is any run hotter than one that swelled.

| T (K) | Volume over the crystal's | Drift (%) | Kept |
| --- | --- | --- | --- |
| 1390 | 1.41 ± 0.01 | -1.3 | yes |
| 1580 | 1.65 ± 0.18 | 29.5 | no |
| 1780 | 1.71 ± 0.10 | 16.6 | no |

## Density and heat capacity

The enthalpy is measured from the crystal at rest, whose volume is 15.20 Å³ per atom. Errors are from five blocks, and are doubled, since a melt's blocks are correlated. The density is 1.66054 × 67.365/V, where 67.365 is the mean atomic mass.

| T set (K) | T found (K) | Enthalpy (meV/atom) | V (Å³/atom) | Density (g/cm³) |
| --- | --- | --- | --- | --- |
| 1390 | 1373 | 472.8 ± 6.4 | 21.51 ± 0.20 | 5.200 ± 0.049 |

A melt that is still settling, or boiling, shows a drift. These are successive tenths of each measured stretch, as the enthalpy and V.

| Tenth | 1390 K |
| --- | --- |
| 1 | 471.2, 22.05 |
| 2 | 468.7, 21.18 |
| 3 | 471.5, 21.65 |
| 4 | 490.4, 21.36 |
| 5 | 474.3, 21.74 |
| 6 | 481.2, 21.87 |
| 7 | 448.9, 21.17 |
| 8 | 476.4, 21.20 |
| 9 | 471.5, 21.27 |
| 10 | 474.2, 21.60 |

## Structure

g(r) is the density of one element's atoms at a distance r from another's, over their mean density. It was gathered in steps of 0.05 Å, and is printed in steps of 0.1 Å from the first that isn't empty.

At 1390 K:

| r (Å) | O–O | O–F | O–Cd | O–Pb | O–Bi | F–F | F–Cd | F–Pb | F–Bi | Cd–Cd | Cd–Pb | Cd–Bi | Pb–Pb | Pb–Bi | Bi–Bi |
| --- | --- | --- | --- | --- | --- | --- | --- | --- | --- | --- | --- | --- | --- | --- | --- |
| 1.15 | 2.70 | 0 | 0 | 0 | 0 | 0 | 0 | 0 | 0 | 0 | 0 | 0 | 0 | 0 | 0 |
| 1.25 | 4.34 | 0 | 0 | 0 | 0 | 0 | 0 | 0 | 0 | 0 | 0 | 0 | 0 | 0 | 0 |
| 1.35 | 0.12 | 0 | 0 | 0 | 0 | 0 | 0 | 0 | 0 | 0 | 0 | 0 | 0 | 0 | 0 |
| 1.45 | 0 | 0 | 0 | 0 | 0 | 0 | 0 | 0 | 0 | 0 | 0 | 0 | 0 | 0 | 0 |
| 1.55 | 0 | 0 | 0 | 0 | 0 | 0 | 0 | 0 | 0 | 0 | 0 | 0 | 0 | 0 | 0 |
| 1.65 | 0 | 0 | 0 | 0 | 0 | 0 | 0 | 0 | 0 | 0 | 0 | 0 | 0 | 0 | 0 |
| 1.75 | 0 | 0 | 0 | 0 | 0 | 0 | 0.01 | 0 | 0 | 0 | 0 | 0 | 0 | 0 | 0 |
| 1.85 | 0 | 0 | 0.08 | 0.13 | 0.29 | 0 | 0.06 | 0 | 0.05 | 0 | 0 | 0 | 0 | 0 | 0 |
| 1.95 | 0 | 0 | 0.83 | 1.67 | 2.77 | 0 | 1.13 | 0.25 | 0.53 | 0 | 0 | 0 | 0 | 0 | 0 |
| 2.05 | 0 | 0 | 3.28 | 3.91 | 6.25 | 0.01 | 3.53 | 1.19 | 1.92 | 0 | 0 | 0 | 0 | 0 | 0 |
| 2.15 | 0.01 | 0.01 | 5.22 | 4.68 | 5.78 | 0.04 | 4.92 | 3.08 | 2.89 | 0 | 0 | 0 | 0 | 0 | 0 |
| 2.25 | 0.03 | 0.06 | 4.90 | 3.93 | 3.24 | 0.14 | 4.58 | 4.06 | 2.89 | 0 | 0 | 0 | 0 | 0 | 0 |
| 2.35 | 0.10 | 0.17 | 3.57 | 2.73 | 1.76 | 0.28 | 3.33 | 3.65 | 2.71 | 0 | 0 | 0 | 0 | 0 | 0 |
| 2.45 | 0.27 | 0.35 | 2.41 | 1.64 | 0.99 | 0.68 | 2.55 | 3.11 | 2.28 | 0 | 0 | 0 | 0 | 0 | 0 |
| 2.55 | 0.58 | 0.74 | 1.53 | 0.96 | 0.67 | 0.91 | 1.64 | 2.36 | 1.87 | 0 | 0 | 0 | 0 | 0 | 0 |
| 2.65 | 0.94 | 1.09 | 1.15 | 0.79 | 0.51 | 1.23 | 1.39 | 2.02 | 1.61 | 0.08 | 0.02 | 0 | 0 | 0 | 0 |
| 2.75 | 1.43 | 1.36 | 0.87 | 0.64 | 0.45 | 1.57 | 0.97 | 1.62 | 1.49 | 0.15 | 0.02 | 0.01 | 0 | 0 | 0 |
| 2.85 | 1.66 | 1.61 | 0.64 | 0.60 | 0.37 | 1.60 | 0.96 | 1.63 | 1.31 | 0.33 | 0.16 | 0.07 | 0 | 0.02 | 0 |
| 2.95 | 1.76 | 1.70 | 0.56 | 0.47 | 0.39 | 1.85 | 0.78 | 1.21 | 1.18 | 0.99 | 0.24 | 0.29 | 0 | 0.05 | 0 |
| 3.05 | 1.74 | 1.59 | 0.50 | 0.48 | 0.38 | 1.60 | 0.64 | 1.50 | 1.17 | 1.43 | 0.69 | 0.72 | 0 | 0.25 | 0.07 |
| 3.15 | 1.64 | 1.59 | 0.52 | 0.45 | 0.39 | 1.71 | 0.65 | 0.98 | 1.02 | 2.07 | 1.45 | 1.44 | 0.49 | 0.43 | 0.17 |
| 3.25 | 1.50 | 1.44 | 0.53 | 0.41 | 0.41 | 1.53 | 0.72 | 0.87 | 0.87 | 2.89 | 1.82 | 2.24 | 0.78 | 1.05 | 0.51 |
| 3.35 | 1.35 | 1.31 | 0.52 | 0.45 | 0.43 | 1.31 | 0.59 | 0.91 | 0.84 | 2.88 | 2.68 | 3.20 | 0.87 | 1.52 | 0.88 |
| 3.45 | 1.22 | 1.21 | 0.56 | 0.51 | 0.46 | 1.31 | 0.58 | 0.86 | 0.77 | 3.21 | 2.97 | 3.49 | 1.38 | 2.21 | 1.31 |
| 3.55 | 1.14 | 1.14 | 0.61 | 0.49 | 0.51 | 1.36 | 0.66 | 0.84 | 0.76 | 3.29 | 3.35 | 3.49 | 2.85 | 2.49 | 1.68 |
| 3.65 | 1.05 | 1.10 | 0.66 | 0.54 | 0.59 | 1.11 | 0.66 | 0.83 | 0.76 | 2.94 | 3.24 | 3.43 | 2.85 | 2.50 | 1.96 |
| 3.75 | 1.01 | 0.98 | 0.72 | 0.54 | 0.61 | 1.10 | 0.66 | 0.70 | 0.86 | 2.81 | 2.50 | 3.28 | 2.44 | 2.69 | 2.11 |
| 3.85 | 0.94 | 0.95 | 0.80 | 0.71 | 0.70 | 1.00 | 0.79 | 0.88 | 0.77 | 2.44 | 2.84 | 2.81 | 3.00 | 2.61 | 2.19 |
| 3.95 | 0.93 | 0.91 | 0.86 | 0.71 | 0.79 | 0.88 | 0.82 | 0.98 | 0.77 | 2.20 | 2.33 | 2.48 | 2.75 | 2.42 | 2.16 |
| 4.05 | 0.90 | 0.88 | 0.90 | 0.79 | 0.89 | 0.88 | 0.88 | 0.99 | 0.91 | 2.03 | 1.71 | 1.99 | 1.90 | 2.38 | 1.96 |
| 4.15 | 0.89 | 0.92 | 0.95 | 0.98 | 0.97 | 0.89 | 0.96 | 0.89 | 0.89 | 1.75 | 1.57 | 1.61 | 2.29 | 2.05 | 1.67 |
| 4.25 | 0.84 | 0.91 | 0.98 | 0.92 | 1.04 | 1.01 | 0.99 | 1.00 | 1.00 | 1.41 | 1.32 | 1.35 | 2.09 | 1.70 | 1.42 |
| 4.35 | 0.84 | 0.93 | 1.08 | 0.95 | 1.09 | 1.10 | 1.06 | 1.08 | 0.97 | 1.16 | 1.28 | 1.14 | 2.00 | 1.50 | 1.31 |
| 4.45 | 0.87 | 1.00 | 1.11 | 1.09 | 1.18 | 1.18 | 1.06 | 1.18 | 1.05 | 1.04 | 1.01 | 0.96 | 2.08 | 1.23 | 1.06 |
| 4.55 | 0.85 | 1.00 | 1.20 | 1.17 | 1.26 | 1.12 | 1.18 | 1.06 | 1.14 | 0.90 | 0.84 | 0.87 | 1.19 | 1.05 | 1.02 |
| 4.65 | 0.84 | 1.01 | 1.22 | 1.16 | 1.31 | 1.26 | 1.29 | 1.34 | 1.22 | 0.76 | 0.80 | 0.75 | 1.14 | 0.96 | 0.92 |
| 4.75 | 0.85 | 0.97 | 1.28 | 1.16 | 1.36 | 1.06 | 1.35 | 1.44 | 1.22 | 0.77 | 0.76 | 0.73 | 1.02 | 0.84 | 0.83 |
| 4.85 | 0.86 | 0.96 | 1.31 | 1.26 | 1.32 | 0.94 | 1.44 | 1.37 | 1.23 | 0.72 | 0.68 | 0.64 | 1.12 | 0.84 | 0.77 |
| 4.95 | 0.87 | 0.99 | 1.28 | 1.22 | 1.34 | 1.02 | 1.46 | 1.39 | 1.23 | 0.64 | 0.63 | 0.63 | 1.01 | 0.76 | 0.73 |
| 5.05 | 0.90 | 0.98 | 1.26 | 1.20 | 1.32 | 0.92 | 1.41 | 1.30 | 1.22 | 0.58 | 0.62 | 0.63 | 0.71 | 0.62 | 0.68 |
| 5.15 | 0.91 | 0.96 | 1.19 | 1.28 | 1.21 | 0.96 | 1.47 | 1.33 | 1.21 | 0.66 | 0.81 | 0.63 | 0.68 | 0.60 | 0.69 |
| 5.25 | 0.95 | 0.99 | 1.19 | 1.22 | 1.17 | 0.92 | 1.34 | 1.23 | 1.10 | 0.63 | 0.71 | 0.66 | 1.07 | 0.67 | 0.72 |
| 5.35 | 1.00 | 0.99 | 1.10 | 1.16 | 1.15 | 0.97 | 1.32 | 1.18 | 1.16 | 0.69 | 0.75 | 0.68 | 0.86 | 0.70 | 0.72 |
| 5.45 | 1.01 | 1.02 | 1.04 | 1.16 | 1.07 | 0.93 | 1.25 | 1.21 | 1.06 | 0.75 | 0.66 | 0.75 | 0.67 | 0.61 | 0.73 |
| 5.55 | 1.06 | 1.04 | 1.00 | 1.11 | 1.09 | 0.96 | 1.15 | 1.15 | 1.02 | 0.86 | 0.72 | 0.77 | 1.07 | 0.63 | 0.74 |
| 5.65 | 1.06 | 1.05 | 0.98 | 1.00 | 1.03 | 0.94 | 1.18 | 1.03 | 1.09 | 0.80 | 0.79 | 0.85 | 1.23 | 0.87 | 0.79 |
| 5.75 | 1.09 | 1.06 | 0.94 | 1.03 | 1.00 | 1.01 | 1.13 | 1.06 | 1.05 | 1.02 | 0.84 | 0.97 | 1.04 | 0.92 | 0.79 |
| 5.85 | 1.08 | 1.09 | 0.89 | 0.96 | 0.96 | 0.97 | 1.04 | 1.00 | 1.00 | 1.04 | 0.94 | 0.97 | 0.91 | 0.83 | 0.95 |
| 5.95 | 1.08 | 1.07 | 0.89 | 0.94 | 0.95 | 1.01 | 1.13 | 1.02 | 1.01 | 1.17 | 1.16 | 1.11 | 0.88 | 0.82 | 1.02 |

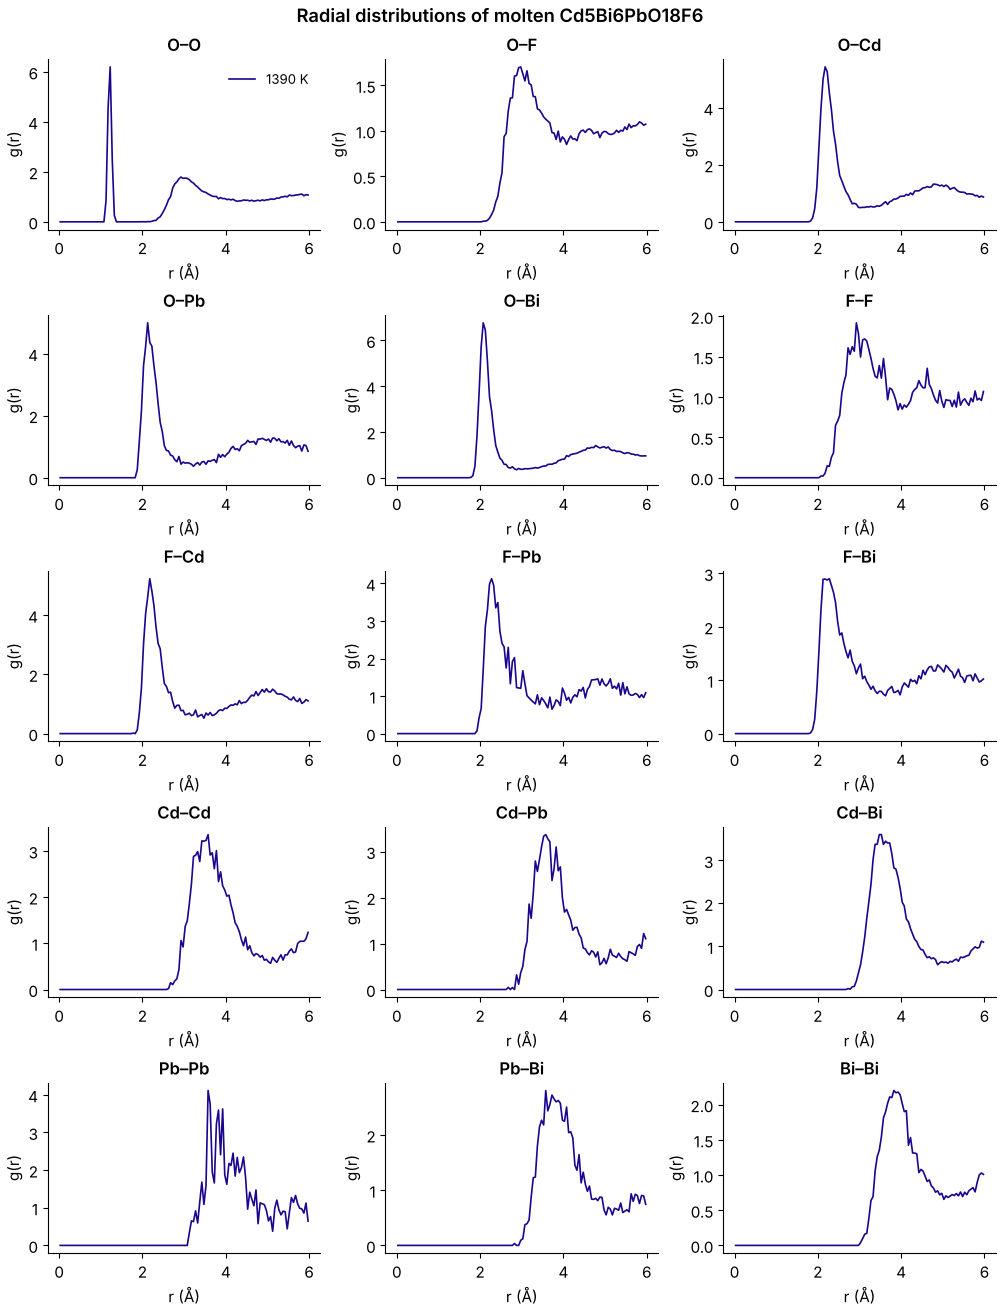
The radial distribution of each pair of elements in molten Cd5Bi6PbO18F6, at 1390 K.

The number of neighbours is the integral of 4πr²ρ g(r) out to the minimum after the first peak, on the finer steps. A peak under 0.8 doesn't count, and a pair is left out unless g(r), smoothed, then falls to under 1 and under 0.6 of the peak within the range gathered.

| T (K) | Pair | Peak (Å) | Height | Minimum (Å) | Of the second round the first | Of the first round the second |
| --- | --- | --- | --- | --- | --- | --- |
| 1390 | O–O | 1.23 | 6.2 | 1.50 | 0.31 | 0.31 |
| 1390 | O–F | 2.98 | 1.7 | 4.10 | 2.09 | 6.27 |
| 1390 | O–Cd | 2.18 | 5.4 | 3.10 | 1.13 | 4.08 |
| 1390 | O–Pb | 2.12 | 5.0 | 3.25 | 0.20 | 3.68 |
| 1390 | O–Bi | 2.08 | 6.8 | 3.00 | 1.11 | 3.34 |
| 1390 | F–F | 2.93 | 1.9 | 4.05 | 2.17 | 2.17 |
| 1390 | F–Cd | 2.18 | 5.2 | 3.45 | 1.39 | 1.67 |
| 1390 | F–Pb | 2.27 | 4.1 | 3.75 | 0.36 | 2.19 |
| 1390 | F–Bi | 2.27 | 2.9 | 3.60 | 1.76 | 1.76 |
| 1390 | Cd–Cd | 3.58 | 3.4 | 5.05 | 4.57 | 4.57 |
| 1390 | Cd–Pb | 3.58 | 3.4 | 5.00 | 0.83 | 4.17 |
| 1390 | Cd–Bi | 3.48 | 3.6 | 4.95 | 5.26 | 4.38 |
| 1390 | Pb–Pb | 3.93 | 3.6 | 5.10 | 0.91 | 0.91 |
| 1390 | Pb–Bi | 3.73 | 2.7 | 5.20 | 5.16 | 0.86 |
| 1390 | Bi–Bi | 3.83 | 2.2 | 5.10 | 4.10 | 4.10 |

The same integral, out to about a covalent bond's length, shows bonds between elements that were given negative nominal charges, which those charges don't allow for. The crystal's are counted for as many atoms. All runs began from one melt, so any beyond the crystal's may have formed while that was made.

| T (K) | Pair | Within (Å) | Bonds in the box |
| --- | --- | --- | --- |
| crystal at rest | O–O | 1.70 | 12.0 |
| 1390 | O–O | 1.70 | 16.7 |

## Diffusion

The mean squared displacement of O, in Å²:

| Time (ps) | 1390 K |
| --- | --- |
| 0.1 | 0.70 |
| 0.2 | 1.64 |
| 0.3 | 2.55 |
| 0.4 | 3.44 |
| 0.7 | 5.88 |
| 1.2 | 9.46 |
| 1.9 | 13.95 |
| 3.1 | 20.72 |
| 5.0 | 30.48 |
| 7.5 | 45.15 |
| 10.0 | 60.85 |
| 12.5 | 77.21 |
| 15.0 | 94.78 |
| 17.5 | 112.47 |
| 20.0 | 132.29 |

The mean squared displacement of F, in Å²:

| Time (ps) | 1390 K |
| --- | --- |
| 0.1 | 0.72 |
| 0.2 | 1.27 |
| 0.3 | 1.67 |
| 0.4 | 2.05 |
| 0.7 | 3.03 |
| 1.2 | 4.43 |
| 1.9 | 6.23 |
| 3.1 | 9.49 |
| 5.0 | 14.39 |
| 7.5 | 20.56 |
| 10.0 | 27.07 |
| 12.5 | 33.16 |
| 15.0 | 39.44 |
| 17.5 | 45.69 |
| 20.0 | 50.68 |

The mean squared displacement of Cd, in Å²:

| Time (ps) | 1390 K |
| --- | --- |
| 0.1 | 0.21 |
| 0.2 | 0.48 |
| 0.3 | 0.66 |
| 0.4 | 0.80 |
| 0.7 | 1.14 |
| 1.2 | 1.57 |
| 1.9 | 2.08 |
| 3.1 | 2.87 |
| 5.0 | 4.07 |
| 7.5 | 5.58 |
| 10.0 | 7.30 |
| 12.5 | 8.64 |
| 15.0 | 10.00 |
| 17.5 | 11.30 |
| 20.0 | 12.84 |

The mean squared displacement of Pb, in Å²:

| Time (ps) | 1390 K |
| --- | --- |
| 0.1 | 0.13 |
| 0.2 | 0.35 |
| 0.3 | 0.54 |
| 0.4 | 0.70 |
| 0.7 | 1.03 |
| 1.2 | 1.41 |
| 1.9 | 1.89 |
| 3.1 | 2.62 |
| 5.0 | 3.77 |
| 7.5 | 5.26 |
| 10.0 | 6.56 |
| 12.5 | 7.68 |
| 15.0 | 8.49 |
| 17.5 | 9.22 |
| 20.0 | 9.84 |

The mean squared displacement of Bi, in Å²:

| Time (ps) | 1390 K |
| --- | --- |
| 0.1 | 0.12 |
| 0.2 | 0.32 |
| 0.3 | 0.48 |
| 0.4 | 0.62 |
| 0.7 | 0.92 |
| 1.2 | 1.25 |
| 1.9 | 1.65 |
| 3.1 | 2.37 |
| 5.0 | 3.41 |
| 7.5 | 4.58 |
| 10.0 | 5.94 |
| 12.5 | 7.32 |
| 15.0 | 8.81 |
| 17.5 | 10.11 |
| 20.0 | 11.67 |

D is a sixth of the slope between a tenth and four tenths of the run, with an error from resampling the atoms. The table has it in 10⁻⁵ cm²/s, which is a tenth of an Å²/ps.

| Element | 1390 K |
| --- | --- |
| O | 11.29 ± 2.02 |
| F | 4.08 ± 0.42 |
| Cd | 0.96 ± 0.11 |
| Pb | 0.67 ± 0.12 |
| Bi | 0.92 ± 0.10 |

No ionic conductivity is given for a run that isn't fluid, or in which 3% of the anions or more are bonded to one another.

## Viscosity

The viscosity is V/kT times the integral of a shear stress's correlation with itself. Five independent shear stresses were followed, each in two halves of the run, and the error is the standard error of those ten. The table has the integral in mPa s against its upper limit.

| Limit (ps) | 1390 K |
| --- | --- |
| 0.2 | 1.79 ± 0.11 |
| 0.4 | 2.23 ± 0.21 |
| 0.6 | 2.58 ± 0.32 |
| 0.8 | 2.88 ± 0.40 |
| 1.0 | 3.21 ± 0.46 |
| 1.2 | 3.63 ± 0.49 |
| 1.4 | 4.06 ± 0.53 |
| 1.6 | 4.37 ± 0.64 |
| 1.8 | 4.68 ± 0.76 |
| 2.0 | 4.78 ± 0.85 |
| 2.2 | 5.05 ± 0.93 |
| 2.4 | 5.27 ± 1.02 |
| 2.6 | 5.54 ± 1.11 |
| 2.8 | 5.72 ± 1.18 |
| 3.0 | 5.94 ± 1.28 |
| 3.2 | 6.27 ± 1.40 |
| 3.4 | 6.49 ± 1.50 |
| 3.6 | 6.62 ± 1.57 |
| 3.8 | 6.86 ± 1.63 |
| 4.0 | 7.06 ± 1.70 |

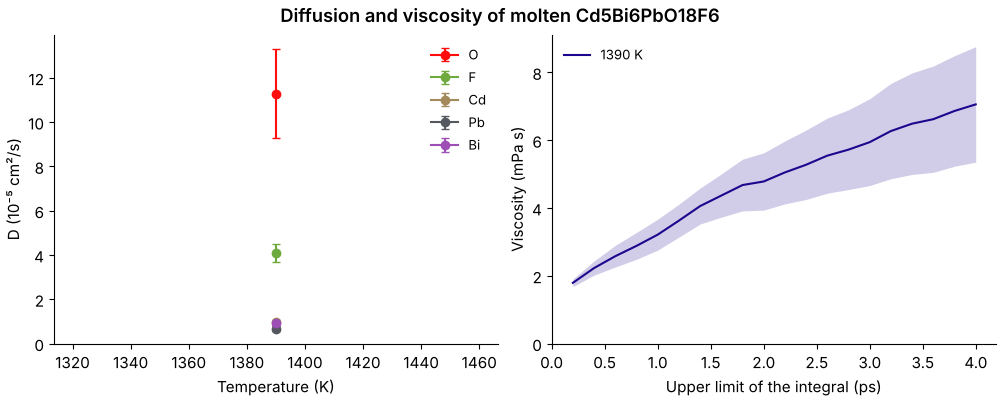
Each element's diffusion coefficient in molten Cd5Bi6PbO18F6 at the one temperature that was kept (left), and the Green–Kubo integral of its shear stress with its standard error (right). Its noise grows with the limit, so a viscosity is read from the first stretch that rises by under 15%, if there is one, and leaves out any later drift.

Noise grows with the limit, so the value taken is the mean over the first stretch, from 0.6, 1, 1.4 or 2 ps to twice that, in which the integral rises by under 15%. Half that stretch's change is added to its error in quadrature. Failing such a stretch the last is used, and gives only a lower limit if the rise is larger than the error. At 1390 K it is over 5.96 ± 1.72 mPa s, from 2 to 4 ps.
